# Inelastic neutron scattering: Cr2Se2O7, polymorph S1

The nominal charges in Cr2Se2O7 are Cr +3, Se +4 and O -2.

The phonons here are calculated in the learned interatomic potential that was used for the structure search.

A neutron that creates a phonon loses that phonon's energy, so the scattering at each momentum transfer Q maps the spectrum. For one mode of angular frequency ω and eigenvector e, the strength is |Σ b·exp(−Q·U·Q/2)·(Q·e)/√m|²·(n + 1)·ħ/(2ω). Σ runs over the primitive cell's N atoms, b is the natural element's coherent scattering length in pymatgen's table, U the atom's mean square displacement, m its mass and n the mode's occupation. The dynamical matrix is taken at Q with the atoms' positions in its phases, so e already holds the phase factor through which the atoms interfere. S(Q, E) is the sum of the strengths in an energy bin, averaged over the directions of Q, and divided by N and by the bin's width. Modes under 0.1 THz are left out.

## Polymorph S1

The phonons are the learned potential's, from a supercell of 2860 atoms. In each of 40 shells of Q, 0.25 1/Å thick, 100 vectors were drawn at random. The table gives S(Q, E) in thousandths of fm² per meV and atom, averaged over ranges of Q in 1/Å. Empty rows are skipped. Below the optical modes the scattering comes from few of the vectors, and is the least sure. Warming fills the low modes, but its thermal factor also weakens every one-phonon line, so the warm spectrum can lie under the cold one at high energies.

| Energy (meV) | 20 K, Q 0 to 2 | 20 K, Q 2 to 4 | 20 K, Q 4 to 6 | 20 K, Q 6 to 8 | 20 K, Q 8 to 10 | 300 K, Q 2 to 10 |
| --- | --- | --- | --- | --- | --- | --- |
| 0.0 to 2.6 | 0.2 | 0.5 | 18.7 | 24.6 | 18.3 | 125.6 |
| 2.6 to 5.2 | 0.5 | 4.5 | 11.7 | 48.1 | 38.2 | 127.4 |
| 5.2 to 7.8 | 0.8 | 7.7 | 27.4 | 47.4 | 73.0 | 129.8 |
| 7.8 to 10.4 | 1.3 | 12.7 | 37.3 | 63.9 | 94.0 | 132.0 |
| 10.4 to 13.0 | 2.2 | 19.1 | 55.6 | 100.6 | 135.9 | 158.0 |
| 13.0 to 15.6 | 2.5 | 18.6 | 64.0 | 103.5 | 152.8 | 147.7 |
| 15.6 to 18.2 | 2.7 | 18.5 | 57.8 | 100.6 | 151.7 | 126.2 |
| 18.2 to 20.9 | 2.5 | 20.9 | 58.5 | 89.1 | 146.5 | 109.8 |
| 20.9 to 23.5 | 1.8 | 16.2 | 46.8 | 84.0 | 116.5 | 86.1 |
| 23.5 to 26.1 | 1.3 | 12.2 | 31.0 | 55.9 | 81.6 | 56.2 |
| 26.1 to 28.7 | 1.1 | 11.3 | 28.9 | 55.1 | 76.5 | 49.8 |
| 28.7 to 31.3 | 0.8 | 8.9 | 19.7 | 40.2 | 63.9 | 35.7 |
| 31.3 to 33.9 | 1.1 | 9.6 | 24.9 | 43.6 | 71.4 | 38.9 |
| 33.9 to 36.5 | 0.8 | 7.9 | 21.9 | 40.2 | 57.4 | 32.2 |
| 36.5 to 39.1 | 1.1 | 10.0 | 24.6 | 41.2 | 64.5 | 33.9 |
| 39.1 to 41.7 | 1.2 | 8.9 | 21.3 | 42.4 | 60.5 | 31.5 |
| 41.7 to 44.3 | 1.1 | 8.1 | 21.2 | 39.8 | 59.8 | 30.4 |
| 44.3 to 46.9 | 1.0 | 7.7 | 20.2 | 35.4 | 54.4 | 27.3 |
| 46.9 to 49.5 | 0.9 | 5.7 | 16.1 | 29.1 | 42.8 | 21.6 |
| 49.5 to 52.1 | 0.9 | 6.5 | 18.8 | 32.7 | 49.7 | 24.5 |
| 52.1 to 54.7 | 0.8 | 4.7 | 12.4 | 21.5 | 33.7 | 16.1 |
| 54.7 to 57.3 | 0.5 | 3.2 | 9.3 | 15.4 | 23.0 | 10.8 |
| 57.3 to 59.9 | 0.6 | 3.8 | 11.1 | 19.8 | 32.9 | 14.5 |
| 59.9 to 62.6 | 1.0 | 6.3 | 16.8 | 28.5 | 42.1 | 20.8 |
| 62.6 to 65.2 | 0.2 | 0.9 | 2.6 | 4.2 | 6.1 | 2.9 |
| 65.2 to 67.8 | 1.4 | 8.2 | 21.1 | 38.0 | 59.2 | 26.9 |
| 67.8 to 70.4 | 1.0 | 5.5 | 13.7 | 24.7 | 36.9 | 17.1 |
| 70.4 to 73.0 | 0.9 | 5.2 | 13.0 | 21.9 | 35.9 | 16.4 |
| 73.0 to 75.6 | 0.5 | 3.6 | 9.1 | 14.4 | 23.5 | 10.9 |
| 75.6 to 78.2 | 0.0 | 0.2 | 0.5 | 0.7 | 1.0 | 0.5 |
| 78.2 to 80.8 | 0.2 | 3.5 | 8.2 | 15.4 | 22.7 | 10.6 |
| 80.8 to 83.4 | 0.4 | 4.3 | 9.9 | 20.2 | 27.0 | 13.0 |
| 83.4 to 86.0 | 0.4 | 3.1 | 7.6 | 14.1 | 23.5 | 10.1 |
| 86.0 to 88.6 | 0.4 | 2.3 | 5.5 | 10.6 | 14.7 | 6.9 |
| 88.6 to 91.2 | 0.4 | 2.6 | 6.1 | 11.5 | 17.9 | 7.8 |
| 91.2 to 93.8 | 0.3 | 2.1 | 5.3 | 10.3 | 15.9 | 6.9 |
| 93.8 to 96.4 | 0.5 | 2.8 | 5.9 | 11.4 | 16.5 | 7.4 |
| 96.4 to 99.0 | 0.4 | 2.0 | 4.1 | 8.1 | 11.2 | 5.1 |
| 99.0 to 101.6 | 0.6 | 3.1 | 6.9 | 12.8 | 18.3 | 8.2 |
| 101.6 to 104.3 | 0.0 | 0.2 | 0.4 | 1.0 | 1.4 | 0.6 |
| 104.3 to 106.9 | 0.9 | 3.4 | 8.3 | 17.0 | 24.9 | 10.2 |
| 106.9 to 109.5 | 0.9 | 3.8 | 8.7 | 18.0 | 26.9 | 11.1 |
| 109.5 to 112.1 | 0.2 | 0.9 | 1.9 | 3.5 | 5.5 | 2.3 |

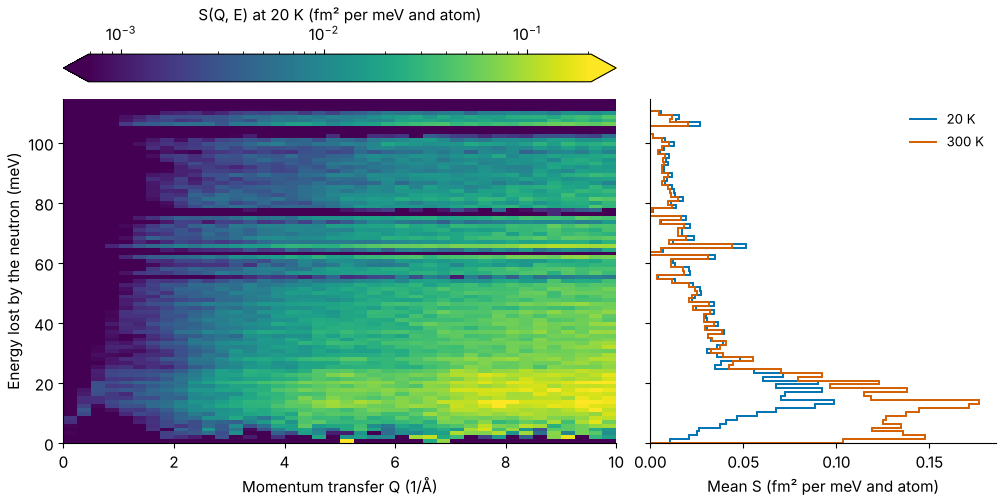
The coherent one-phonon scattering by a powder of S1 at 20 K (left, on a logarithmic scale), and its mean over Q from 2 to 10 1/Å at two temperatures (right). The speckle comes from sampling 100 vectors in each shell of Q.

These are the peaks of the mean spectrum at 20 K. A peak is a bin, 1.30 meV wide, that stands over three combined standard errors above the dip between it and any higher one. The search starts after the first bin that lies wholly above 0.1 THz, and at most the ten highest are listed.

| Energy (meV) | THz | S (fm² per meV and atom) | Standard error of S over ten batches of directions |
| --- | --- | --- | --- |
| 13.7 | 3.31 | 0.0990 | ±0.0040 |
| 17.6 | 4.25 | 0.0921 | ±0.0023 |
| 20.2 | 4.88 | 0.0901 | ±0.0033 |
| 22.8 | 5.51 | 0.0712 | ±0.0015 |
| 28.0 | 6.77 | 0.0480 | ±0.0013 |
| 33.2 | 8.04 | 0.0390 | ±0.0011 |
| 37.1 | 8.98 | 0.0398 | ±0.0009 |
| 39.7 | 9.61 | 0.0361 | ±0.0007 |
| 61.9 | 14.97 | 0.0346 | ±0.0008 |
| 65.8 | 15.91 | 0.0512 | ±0.0009 |

## Limits

The bars cover the sampling alone. Incoherent scattering, absorption, scattering by several phonons and the modes' widths are left out, as is which Q and E an instrument can reach. No separate long-range electric term is added to the phonons, so the splitting of longitudinal from transverse optical modes is missing at Γ and rough near it. The potential has no spins, and magnetic scattering is left out.
